# The electronic structure of KRbTlV3Cl9, state by state (part 1 of 2)

The nominal charges in KRbTlV3Cl9 are K +1, Rb +1, Tl +1, V +2 and Cl -1. A search with a learned interatomic potential found its low states, of which a few were chosen to stand for the rest. The states were relaxed in DFT (VASP 6.6.1, r²SCAN+rVV10, PAW, a cutoff of 600 eV, no spin-orbit coupling and no U), keeping their symmetry. They were picked by the potential's energies, as the lowest states of the close polymorphs and of some unlike ones, with samples of the orderings, so some low states are left out. The relaxations used a coarser k-mesh than the final energies and bands. Spins started parallel, so other magnetic orders weren't tried here. A structure is given by its space group, its conventional cell in Å and degrees, and one atom of each site, with its Wyckoff position and fractional coordinates. Wave vectors and meshes refer to the primitive cell that was calculated, which isn't always the one printed. An atom's neighbours are those within 1.2 times the distance of its nearest, with each distance scaled by the two atoms' covalent radii, and any within the sum of those radii.

F1-1, one ordering of polymorph F1, has 60 atoms in the cell that was calculated.
Its relaxation, from the learned potential's structure, with the volume in Å³/atom, the pressure in GPa, the largest force in eV/Å and the energy in meV/atom above the last step's:
24.671 +0.56 0.051 +1.83
25.168 +0.07 0.046 +1.70
24.994 +0.03 0.013 +0.16
24.929 +0.07 0.011 0.00
Relaxed:
P1; a 9.269, b 13.072, c 14.185, α 66.9, β 77.0, γ 72.5
K 0.278 0.417 0.027
K 0.058 0.584 0.306
K 0.616 0.411 0.365
K 0.720 0.589 0.968
Rb 0.227 0.088 0.976
Rb 0.109 0.913 0.357
Rb 0.559 0.086 0.308
Rb 0.776 0.915 0.025
Tl 0.443 0.914 0.691
Tl 0.384 0.589 0.634
Tl 0.893 0.087 0.642
Tl 0.951 0.412 0.699
V 0.058 0.751 0.807
V 0.608 0.256 0.857
V 0.226 0.749 0.974
V 0.444 0.252 0.691
V 0.727 0.745 0.476
V 0.277 0.250 0.526
V 0.891 0.749 0.642
V 0.110 0.252 0.359
V 0.395 0.745 0.142
V 0.942 0.256 0.191
V 0.562 0.744 0.309
V 0.773 0.257 0.025
Cl 0.330 0.667 0.835
Cl 0.785 0.833 0.779
Cl 0.337 0.338 0.828
Cl 0.007 0.664 0.997
Cl 0.027 0.585 0.777
Cl 0.637 0.422 0.891
Cl 0.089 0.916 0.839
Cl 0.108 0.836 0.616
Cl 0.880 0.173 0.887
Cl 0.582 0.089 0.827
Cl 0.554 0.173 0.048
Cl 0.661 0.338 0.667
Cl 0.999 0.663 0.505
Cl 0.455 0.827 0.447
Cl 0.006 0.333 0.498
Cl 0.674 0.663 0.666
Cl 0.699 0.579 0.443
Cl 0.308 0.416 0.556
Cl 0.753 0.912 0.506
Cl 0.782 0.827 0.285
Cl 0.551 0.168 0.554
Cl 0.247 0.085 0.494
Cl 0.228 0.166 0.717
Cl 0.328 0.336 0.336
Cl 0.665 0.660 0.170
Cl 0.122 0.829 0.115
Cl 0.671 0.340 0.164
Cl 0.344 0.659 0.332
Cl 0.361 0.581 0.108
Cl 0.976 0.419 0.225
Cl 0.426 0.910 0.173
Cl 0.446 0.830 0.950
Cl 0.214 0.172 0.218
Cl 0.910 0.090 0.160
Cl 0.890 0.170 0.383
Cl 0.992 0.341 0.001
Rb has 9 or 11 Cl at 3.32–3.98 Å (uncounted ones from 4.00); K has 9 Cl at 3.14–3.50 Å; Tl has 9 Cl at 3.19–3.52 Å; V has 6 Cl at 2.47–2.49 Å.
By those neighbours, the Rb polyhedra share corners, edges and faces with one another and form chains; the K polyhedra share corners and edges with one another and form chains; the Tl polyhedra share corners and edges with one another and form sheets; the V polyhedra share faces with one another and form chains. All the bonds between cations and anions together form a three-dimensional network.

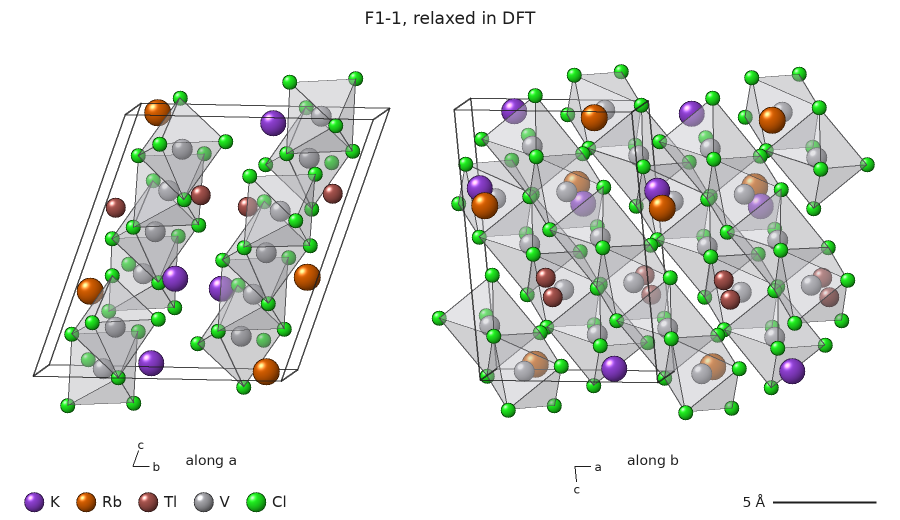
F1-1, relaxed in DFT, seen along a (left) and along b (right), with its conventional cell outlined. Polyhedra are drawn round V, and the bonds of Rb, K and Tl are left out.

F1-1996, an ordering of polymorph F1, has 60 atoms in the cell that was calculated.
Its relaxation, from the learned potential's structure, with the volume in Å³/atom, the pressure in GPa, the largest force in eV/Å and the energy in meV/atom above the last step's:
24.681 +0.60 0.120 +2.39
25.178 +0.09 0.116 +2.29
25.006 +0.05 0.032 +0.23
24.933 +0.10 0.005 0.00
Relaxed:
P1; a 9.261, b 13.255, c 14.188, α 65.6, β 77.0, γ 71.6
Rb 0.225 0.089 0.975
K 0.281 0.415 0.031
Rb 0.380 0.591 0.631
K 0.111 0.917 0.360
Rb 0.052 0.587 0.301
K 0.778 0.916 0.027
Rb 0.621 0.411 0.369
K 0.720 0.586 0.970
Tl 0.442 0.913 0.694
Tl 0.892 0.086 0.642
Tl 0.946 0.415 0.698
Tl 0.559 0.088 0.307
V 0.055 0.751 0.808
V 0.610 0.253 0.859
V 0.225 0.749 0.974
V 0.442 0.249 0.694
V 0.724 0.754 0.473
V 0.276 0.248 0.527
V 0.888 0.753 0.641
V 0.113 0.247 0.359
V 0.393 0.749 0.141
V 0.945 0.249 0.193
V 0.560 0.752 0.306
V 0.777 0.251 0.026
Cl 0.328 0.666 0.838
Cl 0.781 0.835 0.778
Cl 0.336 0.336 0.829
Cl 0.005 0.666 0.000
Cl 0.024 0.587 0.780
Cl 0.638 0.418 0.889
Cl 0.083 0.916 0.837
Cl 0.104 0.838 0.615
Cl 0.883 0.168 0.890
Cl 0.584 0.085 0.834
Cl 0.559 0.169 0.052
Cl 0.660 0.334 0.666
Cl 0.998 0.671 0.504
Cl 0.450 0.838 0.440
Cl 0.002 0.331 0.496
Cl 0.672 0.669 0.665
Cl 0.699 0.588 0.446
Cl 0.302 0.413 0.555
Cl 0.751 0.919 0.501
Cl 0.774 0.838 0.279
Cl 0.550 0.164 0.560
Cl 0.250 0.082 0.499
Cl 0.225 0.165 0.720
Cl 0.329 0.331 0.335
Cl 0.667 0.667 0.170
Cl 0.118 0.833 0.110
Cl 0.672 0.334 0.163
Cl 0.341 0.669 0.333
Cl 0.365 0.583 0.111
Cl 0.976 0.413 0.220
Cl 0.421 0.915 0.167
Cl 0.444 0.831 0.948
Cl 0.219 0.165 0.222
Cl 0.917 0.084 0.166
Cl 0.897 0.163 0.386
Cl 0.994 0.336 0.001
Rb has 9 Cl at 3.23–3.50 Å; K has 9 Cl at 3.22–3.50 Å; Tl has 9 Cl at 3.22–3.49 Å; V has 6 Cl at 2.46–2.50 Å.
By those neighbours, the Rb polyhedra share corners and edges with one another and form sheets; the K polyhedra share corners and edges with one another and form sheets; the Tl polyhedra share corners and edges with one another and form sheets; the V polyhedra share faces with one another and form chains. All the bonds between cations and anions together form a three-dimensional network.

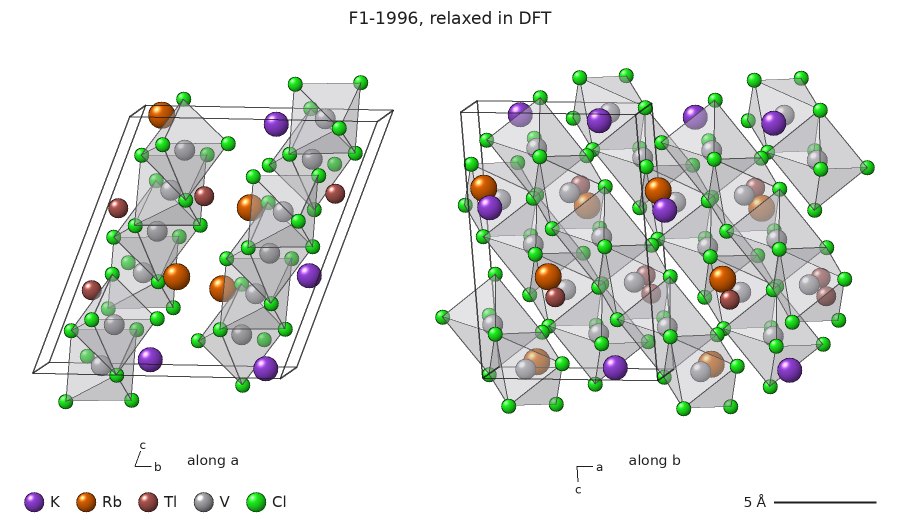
F1-1996, relaxed in DFT, seen along a (left) and along b (right), with its conventional cell outlined. Polyhedra are drawn round V, and the bonds of Rb, K and Tl are left out.

F1-355, an ordering of polymorph F1, has 60 atoms in the cell that was calculated.
Its relaxation, from the learned potential's structure, with the volume in Å³/atom, the pressure in GPa, the largest force in eV/Å and the energy in meV/atom above the last step's:
24.681 +0.58 0.098 +2.60
25.178 +0.10 0.091 +2.52
25.009 +0.05 0.037 +0.38
24.921 +0.11 0.011 0.00
Relaxed:
P1; a 9.271, b 13.143, c 14.176, α 66.3, β 77.0, γ 72.1
Rb 0.225 0.088 0.976
Rb 0.445 0.915 0.690
K 0.391 0.585 0.638
Rb 0.894 0.090 0.642
K 0.111 0.916 0.361
K 0.051 0.589 0.301
K 0.613 0.415 0.363
Rb 0.717 0.589 0.966
Tl 0.282 0.412 0.033
Tl 0.950 0.414 0.698
Tl 0.558 0.087 0.308
Tl 0.774 0.912 0.026
V 0.061 0.749 0.806
V 0.609 0.249 0.860
V 0.225 0.749 0.975
V 0.443 0.253 0.692
V 0.725 0.748 0.474
V 0.277 0.257 0.523
V 0.896 0.748 0.639
V 0.110 0.255 0.358
V 0.388 0.750 0.142
V 0.942 0.252 0.193
V 0.555 0.749 0.309
V 0.775 0.247 0.029
Cl 0.333 0.664 0.837
Cl 0.790 0.833 0.776
Cl 0.338 0.336 0.830
Cl 0.007 0.665 0.998
Cl 0.034 0.584 0.775
Cl 0.639 0.412 0.892
Cl 0.089 0.914 0.837
Cl 0.114 0.831 0.614
Cl 0.881 0.164 0.891
Cl 0.580 0.085 0.829
Cl 0.558 0.163 0.053
Cl 0.661 0.337 0.669
Cl 0.997 0.666 0.500
Cl 0.451 0.833 0.447
Cl 0.005 0.341 0.494
Cl 0.677 0.664 0.666
Cl 0.691 0.583 0.445
Cl 0.309 0.420 0.556
Cl 0.758 0.914 0.501
Cl 0.774 0.832 0.282
Cl 0.550 0.173 0.552
Cl 0.249 0.090 0.494
Cl 0.224 0.171 0.715
Cl 0.328 0.340 0.332
Cl 0.660 0.665 0.172
Cl 0.115 0.831 0.112
Cl 0.669 0.333 0.166
Cl 0.336 0.666 0.333
Cl 0.359 0.584 0.112
Cl 0.971 0.419 0.222
Cl 0.416 0.915 0.173
Cl 0.442 0.833 0.951
Cl 0.216 0.169 0.222
Cl 0.914 0.084 0.168
Cl 0.893 0.170 0.385
Cl 0.992 0.334 0.002
Rb has 9 Cl at 3.21–3.53 Å; K has 9 Cl at 3.17–3.50 Å; Tl has 9 Cl at 3.19–3.50 Å; V has 6 Cl at 2.46–2.49 Å.
By those neighbours, the Rb polyhedra share corners and edges with one another and form sheets; the K polyhedra share corners and edges with one another and form sheets; the Tl polyhedra share corners and edges with one another and form chains; the V polyhedra share faces with one another and form chains. All the bonds between cations and anions together form a three-dimensional network.

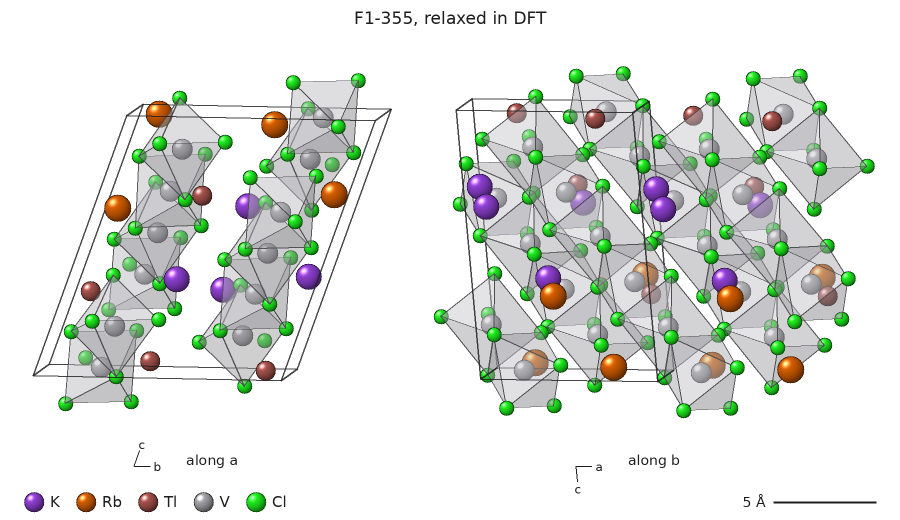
F1-355, relaxed in DFT, seen along a (left) and along b (right), with its conventional cell outlined. Polyhedra are drawn round V, and the bonds of Rb, K and Tl are left out.

F1-975, an ordering of polymorph F1, has 60 atoms in the cell that was calculated.
Its relaxation, from the learned potential's structure, with the volume in Å³/atom, the pressure in GPa, the largest force in eV/Å and the energy in meV/atom above the last step's:
24.681 +0.57 0.100 +2.51
25.178 +0.09 0.096 +2.42
25.016 +0.06 0.033 +0.36
24.934 +0.10 0.014 0.00
Relaxed:
P1; a 9.264, b 13.301, c 14.183, α 65.3, β 77.0, γ 71.3
Rb 0.226 0.090 0.975
Rb 0.381 0.590 0.631
K 0.891 0.085 0.640
K 0.946 0.416 0.696
Rb 0.053 0.587 0.301
K 0.556 0.086 0.305
K 0.780 0.916 0.027
Rb 0.618 0.413 0.368
Tl 0.443 0.912 0.694
Tl 0.283 0.416 0.032
Tl 0.109 0.914 0.360
Tl 0.718 0.587 0.968
V 0.055 0.751 0.808
V 0.611 0.250 0.859
V 0.224 0.752 0.974
V 0.444 0.248 0.694
V 0.725 0.753 0.473
V 0.278 0.246 0.527
V 0.889 0.753 0.641
V 0.112 0.247 0.360
V 0.393 0.752 0.140
V 0.943 0.249 0.194
V 0.559 0.753 0.307
V 0.776 0.251 0.026
Cl 0.329 0.667 0.839
Cl 0.781 0.837 0.776
Cl 0.337 0.335 0.828
Cl 0.006 0.668 0.001
Cl 0.026 0.586 0.780
Cl 0.639 0.417 0.886
Cl 0.081 0.917 0.834
Cl 0.105 0.837 0.615
Cl 0.884 0.168 0.890
Cl 0.587 0.084 0.834
Cl 0.560 0.167 0.053
Cl 0.663 0.331 0.666
Cl 0.998 0.668 0.506
Cl 0.451 0.839 0.441
Cl 0.003 0.330 0.497
Cl 0.673 0.669 0.666
Cl 0.698 0.588 0.446
Cl 0.303 0.413 0.554
Cl 0.750 0.919 0.499
Cl 0.775 0.838 0.280
Cl 0.552 0.162 0.560
Cl 0.251 0.082 0.500
Cl 0.227 0.166 0.720
Cl 0.330 0.329 0.334
Cl 0.667 0.669 0.170
Cl 0.118 0.836 0.109
Cl 0.669 0.333 0.163
Cl 0.342 0.669 0.333
Cl 0.365 0.586 0.113
Cl 0.973 0.413 0.220
Cl 0.422 0.917 0.166
Cl 0.442 0.834 0.947
Cl 0.218 0.164 0.224
Cl 0.914 0.085 0.167
Cl 0.895 0.164 0.387
Cl 0.993 0.336 0.001
Rb has 9 Cl at 3.20–3.50 Å; K has 9 Cl at 3.19–3.48 Å; Tl has 9 Cl at 3.20–3.52 Å; V has 6 Cl at 2.46–2.49 Å.
By those neighbours, the Rb polyhedra share corners and edges with one another and form sheets; the K polyhedra share corners and edges with one another and form chains; the Tl polyhedra share corners and edges with one another and form sheets; the V polyhedra share faces with one another and form chains. All the bonds between cations and anions together form a three-dimensional network.

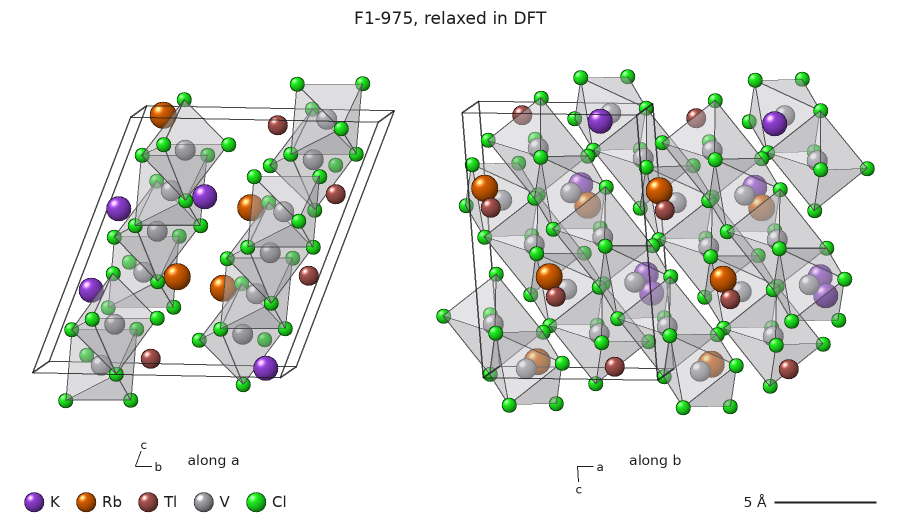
F1-975, relaxed in DFT, seen along a (left) and along b (right), with its conventional cell outlined. Polyhedra are drawn round V, and the bonds of Rb, K and Tl are left out.

F1-SQS, a special quasirandom structure of polymorph F1, has 60 atoms in the cell that was calculated.
Its relaxation, from the learned potential's structure, with the volume in Å³/atom, the pressure in GPa, the largest force in eV/Å and the energy in meV/atom above the last step's:
24.683 +0.56 0.050 +1.82
25.180 +0.08 0.044 +1.70
25.006 +0.05 0.013 +0.20
24.945 +0.07 0.009 0.00
Relaxed:
P1; a 9.274, b 13.151, c 14.183, α 66.3, β 77.0, γ 72.1
K 0.222 0.084 0.974
K 0.280 0.414 0.031
K 0.617 0.413 0.365
K 0.722 0.585 0.972
Rb 0.443 0.913 0.691
Rb 0.893 0.089 0.643
Rb 0.950 0.413 0.700
Rb 0.774 0.912 0.025
Tl 0.384 0.590 0.633
Tl 0.111 0.914 0.358
Tl 0.053 0.588 0.301
Tl 0.561 0.088 0.308
V 0.059 0.749 0.808
V 0.606 0.253 0.861
V 0.226 0.747 0.976
V 0.441 0.253 0.693
V 0.726 0.750 0.473
V 0.278 0.253 0.525
V 0.892 0.751 0.641
V 0.113 0.252 0.358
V 0.392 0.746 0.143
V 0.946 0.250 0.192
V 0.558 0.749 0.308
V 0.776 0.251 0.027
Cl 0.331 0.663 0.838
Cl 0.786 0.832 0.780
Cl 0.334 0.335 0.832
Cl 0.009 0.662 0.000
Cl 0.028 0.586 0.777
Cl 0.636 0.418 0.893
Cl 0.089 0.913 0.839
Cl 0.110 0.835 0.616
Cl 0.880 0.168 0.890
Cl 0.575 0.088 0.832
Cl 0.557 0.169 0.053
Cl 0.657 0.338 0.670
Cl 0.998 0.669 0.502
Cl 0.452 0.834 0.444
Cl 0.006 0.336 0.495
Cl 0.675 0.666 0.665
Cl 0.696 0.584 0.444
Cl 0.306 0.418 0.555
Cl 0.755 0.916 0.503
Cl 0.774 0.835 0.282
Cl 0.551 0.172 0.554
Cl 0.252 0.087 0.494
Cl 0.225 0.167 0.717
Cl 0.330 0.337 0.334
Cl 0.664 0.662 0.172
Cl 0.120 0.831 0.112
Cl 0.674 0.334 0.166
Cl 0.342 0.663 0.334
Cl 0.364 0.581 0.110
Cl 0.975 0.416 0.222
Cl 0.417 0.914 0.170
Cl 0.444 0.830 0.951
Cl 0.219 0.168 0.221
Cl 0.918 0.085 0.163
Cl 0.896 0.167 0.384
Cl 0.995 0.335 0.001
Rb has 9 Cl at 3.20–3.52 Å; K has 9 Cl at 3.19–3.49 Å; Tl has 9 Cl at 3.20–3.49 Å; V has 6 Cl at 2.46–2.50 Å.
By those neighbours, the Rb polyhedra share corners and edges with one another and form sheets; the K polyhedra share corners and edges with one another and form sheets; the Tl polyhedra share corners and edges with one another and form sheets; the V polyhedra share faces with one another and form chains. All the bonds between cations and anions together form a three-dimensional network.

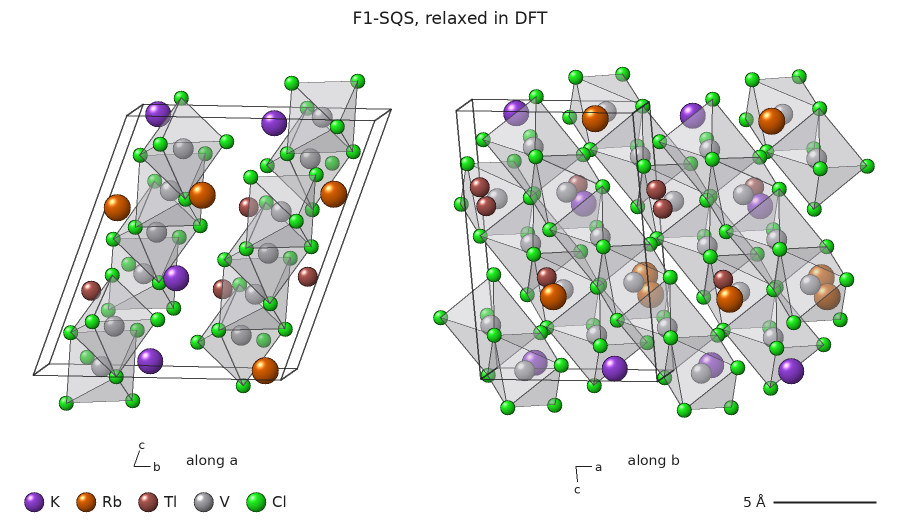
F1-SQS, relaxed in DFT, seen along a (left) and along b (right), with its conventional cell outlined. Polyhedra are drawn round V, and the bonds of Rb, K and Tl are left out.

F2-1, one ordering of polymorph F2, has 60 atoms in the cell that was calculated.
Its relaxation, from the learned potential's structure, with the volume in Å³/atom, the pressure in GPa, the largest force in eV/Å and the energy in meV/atom above the last step's:
24.672 +0.62 0.056 +2.20
25.169 +0.12 0.047 +1.90
25.029 +0.07 0.023 +0.41
25.029 +0.08 0.022 +0.38
25.533 -0.37 0.027 +1.23
25.029 +0.07 0.023 +0.38
25.029 +0.07 0.023 +0.38
25.533 -0.37 0.027 +1.23
24.943 +0.09 0.029 0.00
25.029 +0.07 0.023 +0.38
25.029 +0.07 0.023 +0.38
25.533 -0.37 0.027 +1.23
24.943 +0.09 0.029 0.00
Relaxed:
P1; a 6.182, b 6.900, c 35.196, α 90.0, β 85.5, γ 89.9
K 0.160 0.168 0.443
K 0.668 0.665 0.385
K 0.213 0.669 0.278
K 0.753 0.164 0.220
Rb 0.713 0.167 0.552
Rb 0.219 0.167 0.780
Rb 0.213 0.667 0.609
Rb 0.721 0.667 0.722
Tl 0.823 0.666 0.056
Tl 0.313 0.168 0.113
Tl 0.254 0.667 0.947
Tl 0.760 0.167 0.891
V 0.038 0.167 0.002
V 0.538 0.167 0.002
V 0.849 0.167 0.331
V 0.349 0.166 0.331
V 0.111 0.667 0.168
V 0.611 0.666 0.168
V 0.969 0.667 0.495
V 0.469 0.666 0.495
V 0.973 0.667 0.836
V 0.474 0.667 0.836
V 0.962 0.167 0.666
V 0.462 0.167 0.666
Cl 0.274 0.411 0.029
Cl 0.733 0.907 0.466
Cl 0.275 0.925 0.030
Cl 0.734 0.422 0.468
Cl 0.762 0.170 0.057
Cl 0.245 0.661 0.440
Cl 0.088 0.419 0.356
Cl 0.611 0.400 0.300
Cl 0.085 0.933 0.362
Cl 0.610 0.914 0.307
Cl 0.573 0.184 0.386
Cl 0.121 0.149 0.276
Cl 0.351 0.913 0.194
Cl 0.874 0.906 0.139
Cl 0.349 0.428 0.197
Cl 0.874 0.419 0.141
Cl 0.839 0.676 0.223
Cl 0.387 0.659 0.113
Cl 0.206 0.913 0.522
Cl 0.802 0.409 0.974
Cl 0.206 0.423 0.523
Cl 0.802 0.923 0.974
Cl 0.693 0.669 0.551
Cl 0.315 0.165 0.947
Cl 0.209 0.910 0.864
Cl 0.736 0.911 0.808
Cl 0.210 0.425 0.864
Cl 0.737 0.423 0.809
Cl 0.697 0.668 0.891
Cl 0.250 0.666 0.781
Cl 0.199 0.410 0.694
Cl 0.725 0.410 0.638
Cl 0.199 0.923 0.694
Cl 0.726 0.923 0.638
Cl 0.686 0.167 0.721
Cl 0.238 0.166 0.611
Rb has 12 Cl at 3.42–4.02 Å; K has 9 Cl at 3.11–3.64 Å; Tl has 9 Cl at 3.22–3.54 Å; V has 6 Cl at 2.47–2.49 Å.
By those neighbours, the Rb polyhedra share corners and faces with one another and form sheets; the K polyhedra share corners and edges with one another and form sheets; the Tl polyhedra share corners, edges and faces with one another and form sheets; the V polyhedra share faces with one another and form chains. All the bonds between cations and anions together form a three-dimensional network.

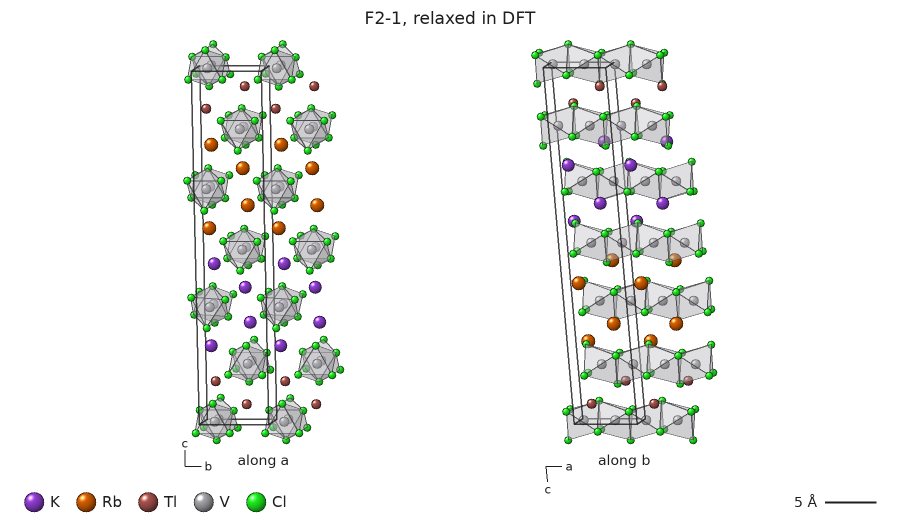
F2-1, relaxed in DFT, seen along a (left) and along b (right), with its conventional cell outlined. Polyhedra are drawn round V, and the bonds of Rb, K and Tl are left out.

